# The orderings of Li4MgN2O8 on framework F1

The nominal charges in Li4MgN2O8 are Li +1, Mg +2, N +5 and O -2. This lists ways in which its elements can be arranged on one framework, each relaxed, atoms and cell together. These energies come from a learned interatomic potential, not from DFT, and are for static structures at zero pressure.

Framework F1 was taken from state S1. In its cell of 60 atoms, Li and Mg share sites, which gives 4845 arrangements. With the shared sites taken as alike it has space group C2/c, and 4 symmetry operations map the cell on itself. Symmetry leaves 1245 distinct ones, and all were relaxed.

The mean cell, in Å and degrees: a 6.232, b 7.919, c 12.117, α 85.8, β 82.5, γ 90.0
Its other atoms, in fractional coordinates:
N 0.377 0.548 0.344
N 0.799 0.951 0.656
N 0.200 0.047 0.343
N 0.300 0.954 0.656
N 0.702 0.048 0.343
N 0.122 0.453 0.656
N 0.877 0.547 0.344
N 0.623 0.453 0.656
O 0.358 0.633 0.428
O 0.602 0.864 0.080
O 0.323 0.868 0.572
O 0.391 0.636 0.919
O 0.197 0.896 0.746
O 0.625 0.903 0.348
O 0.048 0.598 0.650
O 0.319 0.605 0.255
O 0.176 0.132 0.428
O 0.100 0.862 0.080
O 0.823 0.868 0.572
O 0.400 0.133 0.922
O 0.697 0.893 0.746
O 0.120 0.903 0.349
O 0.377 0.098 0.649
O 0.303 0.106 0.254
O 0.676 0.131 0.428
O 0.110 0.369 0.079
O 0.640 0.369 0.571
O 0.899 0.133 0.922
O 0.683 0.396 0.744
O 0.453 0.403 0.351
O 0.874 0.098 0.650
O 0.803 0.107 0.254
O 0.858 0.632 0.428
O 0.610 0.366 0.079
O 0.138 0.368 0.572
O 0.892 0.635 0.918
O 0.183 0.396 0.745
O 0.951 0.402 0.351
O 0.547 0.598 0.650
O 0.820 0.605 0.255
The shared sites:
1 0.162 0.643 0.828
2 0.324 0.856 0.170
3 0.882 0.880 0.972
4 0.588 0.751 0.499
5 0.119 0.122 0.030
6 0.175 0.140 0.833
7 0.825 0.855 0.171
8 0.381 0.880 0.973
9 0.090 0.751 0.498
10 0.118 0.621 0.031
11 0.675 0.140 0.831
12 0.839 0.360 0.169
13 0.383 0.374 0.973
14 0.910 0.248 0.499
15 0.616 0.621 0.030
16 0.662 0.642 0.829
17 0.341 0.361 0.170
18 0.884 0.374 0.973
19 0.410 0.250 0.498
20 0.619 0.124 0.030

Each line gives the elements on the shared sites in that order, the space group before relaxing if it isn't P1, the number of arrangements that symmetry makes the same as this one, the relaxed volume in Å³/atom, and the energy in meV per atom above the lowest state of Li4MgN2O8 that the search found. These are the 100 lowest of the 1245, in no order.

Li Li Mg Li Li Li Li Mg Li Li Li Li Li Li Mg Mg Li Li Li Li, ×4, 9.64, +18.3
Li Li Li Li Li Li Li Li Li Mg Li Li Mg Li Mg Li Li Mg Li Li, P-1, ×1, 9.55, +3.0
Li Li Li Li Li Li Li Mg Li Mg Li Mg Li Li Mg Li Li Li Li Li, ×4, 9.64, +15.6
Mg Li Li Li Mg Li Li Li Li Mg Li Li Li Li Mg Li Li Li Li Li, ×4, 9.54, +17.7
Li Li Mg Li Li Li Li Mg Li Mg Li Li Li Li Li Mg Li Li Li Li, ×4, 9.66, +16.6
Li Li Li Li Mg Li Li Mg Li Li Li Li Li Li Mg Li Li Li Li Mg, ×4, 9.49, +3.5
Li Li Li Li Mg Li Li Mg Li Li Li Li Li Li Li Li Mg Mg Li Li, ×4, 9.61, +13.9
Li Li Li Li Li Li Li Mg Li Mg Li Li Li Li Mg Li Li Mg Li Li, ×4, 9.53, +1.1
Li Li Li Li Li Li Li Mg Li Mg Li Li Li Li Li Li Mg Li Li Mg, ×4, 9.62, +13.3
Li Li Li Li Mg Li Li Li Li Mg Li Li Li Li Mg Li Li Li Li Mg, Cc, ×2, 9.46, +1.5
Li Li Li Li Mg Li Li Li Li Li Li Li Li Li Mg Li Mg Mg Li Li, ×4, 9.65, +14.9
Li Li Li Li Li Li Li Mg Li Li Li Li Li Li Mg Li Mg Li Li Mg, ×4, 9.57, +17.5
Li Li Li Li Li Li Mg Li Li Mg Li Li Mg Li Li Li Li Li Li Mg, ×4, 9.62, +13.9
Li Li Li Li Li Li Mg Li Li Mg Li Li Li Li Mg Li Li Li Li Mg, ×4, 9.61, +16.4
Li Li Li Li Li Li Mg Li Li Li Li Li Mg Li Mg Li Li Li Li Mg, ×4, 9.58, +18.3
Li Li Li Li Mg Li Mg Mg Li Li Li Li Li Li Li Li Li Mg Li Li, ×4, 9.62, +14.0
Li Li Mg Li Mg Li Li Mg Li Li Li Li Li Li Li Li Li Li Li Mg, P-1, ×1, 9.55, +3.0
Li Li Li Li Li Li Mg Mg Li Mg Li Li Li Li Li Li Li Li Li Mg, ×4, 9.65, +14.9
Li Li Li Li Mg Li Mg Li Li Mg Li Li Li Li Li Li Li Mg Li Li, ×4, 9.58, +17.7
Li Li Li Li Mg Li Mg Li Li Li Li Li Mg Li Li Li Li Mg Li Li, ×4, 9.60, +13.4
Li Li Li Li Mg Li Mg Li Li Li Li Li Li Li Mg Li Li Mg Li Li, ×4, 9.62, +13.3
Li Li Li Li Mg Li Li Mg Li Li Li Li Li Li Mg Mg Li Li Li Li, ×4, 9.61, +15.4
Li Li Li Li Mg Li Mg Li Li Mg Li Li Li Li Li Li Li Li Li Mg, ×4, 9.62, +16.3
Li Li Li Li Li Li Mg Mg Li Mg Li Li Li Li Li Li Li Mg Li Li, ×4, 9.61, +13.9
Li Li Mg Li Mg Li Li Li Li Mg Li Li Li Li Li Li Li Mg Li Li, P-1, ×2, 9.45, +7.6
Li Li Li Li Mg Li Li Mg Li Li Li Li Mg Li Li Mg Li Li Li Li, ×4, 9.57, +18.3
Li Li Li Li Li Li Mg Mg Li Li Li Li Mg Li Li Li Li Mg Li Li, ×4, 9.53, +13.4
Li Li Li Li Mg Li Mg Li Li Li Li Li Li Li Mg Li Li Li Li Mg, ×4, 9.62, +16.3
Li Li Li Li Mg Li Mg Li Li Li Li Li Mg Li Li Li Li Li Li Mg, ×4, 9.65, +15.6
Li Li Li Li Li Li Mg Mg Li Li Li Li Li Li Mg Li Li Mg Li Li, ×4, 9.61, +13.6
Li Li Li Li Mg Li Li Li Li Li Li Li Mg Li Mg Mg Li Li Li Li, ×4, 9.62, +15.8
Li Li Li Li Li Li Mg Li Li Mg Li Li Li Li Mg Li Li Mg Li Li, ×4, 9.63, +15.3
Li Li Li Li Li Li Mg Li Li Mg Li Li Mg Li Li Li Li Mg Li Li, ×4, 9.60, +13.3
Li Li Li Li Mg Li Mg Mg Li Li Li Li Li Li Li Li Li Li Li Mg, ×4, 9.69, +16.5
Li Li Li Li Li Li Mg Li Li Li Li Li Mg Li Mg Li Li Mg Li Li, ×4, 9.60, +13.3
Li Li Li Li Li Li Li Mg Li Mg Li Li Li Li Li Li Mg Mg Li Li, ×4, 9.62, +14.0
Li Li Li Li Mg Li Li Li Li Mg Li Li Li Li Mg Li Li Mg Li Li, ×4, 9.49, +3.4
Li Li Li Li Mg Li Li Li Li Mg Li Li Li Li Li Li Mg Li Li Mg, ×4, 9.61, +16.2
Li Li Mg Li Mg Li Li Mg Li Li Li Li Li Li Li Mg Li Li Li Li, ×4, 9.64, +15.5
Li Li Mg Li Li Li Mg Mg Li Li Li Li Li Li Li Li Li Mg Li Li, ×4, 9.55, +17.7
Li Li Li Li Li Li Li Mg Li Li Li Li Li Li Mg Li Mg Mg Li Li, ×4, 9.62, +13.9
Li Li Li Li Mg Li Li Mg Li Li Li Mg Li Li Mg Li Li Li Li Li, ×4, 9.62, +14.0
Li Li Li Li Mg Li Li Li Li Li Li Li Li Li Mg Li Mg Li Li Mg, ×4, 9.61, +16.3
Li Li Mg Li Mg Li Mg Li Li Li Li Li Li Li Li Li Li Li Li Mg, ×4, 9.68, +18.4
Li Li Mg Li Mg Li Li Li Li Li Li Li Li Li Mg Mg Li Li Li Li, ×4, 9.61, +15.5
Li Li Li Li Li Li Li Li Li Mg Li Li Li Li Mg Li Mg Mg Li Li, ×4, 9.69, +16.5
Li Li Li Li Mg Li Li Li Li Mg Li Mg Li Li Mg Li Li Li Li Li, ×4, 9.61, +16.3
Li Li Li Li Mg Li Li Mg Li Li Li Li Li Li Li Li Mg Li Li Mg, ×4, 9.63, +15.3
Li Li Li Li Mg Li Li Mg Li Li Li Li Li Li Mg Li Li Mg Li Li, P-1, ×2, 9.51, 0.0
Li Li Li Li Mg Li Mg Li Li Li Li Li Li Li Li Li Li Mg Li Mg, ×4, 9.64, +15.4
Li Li Mg Li Li Li Li Mg Li Li Li Li Mg Li Li Li Mg Li Li Li, ×4, 9.54, +14.5
Li Li Mg Li Li Li Li Mg Li Li Li Li Li Li Mg Li Mg Li Li Li, ×4, 9.60, +13.5
Li Li Mg Li Mg Li Li Li Li Mg Li Li Mg Li Li Li Li Li Li Li, ×4, 9.47, +3.8
Li Li Li Li Li Li Mg Mg Li Mg Li Li Li Li Mg Li Li Li Li Li, ×4, 9.67, +16.6
Li Li Mg Li Mg Li Li Li Li Mg Li Li Li Li Mg Li Li Li Li Li, ×4, 9.48, +3.1
Li Li Mg Li Li Li Li Mg Li Mg Li Li Li Li Li Li Mg Li Li Li, ×4, 9.60, +13.4
Li Li Li Li Li Li Li Mg Li Mg Li Li Li Li Li Mg Li Li Li Mg, ×4, 9.61, +13.5
Li Li Mg Li Mg Li Li Mg Li Li Li Li Li Li Mg Li Li Li Li Li, ×4, 9.53, +1.1
Li Li Mg Li Mg Li Li Mg Li Li Li Li Mg Li Li Li Li Li Li Li, ×4, 9.49, +3.4
Li Li Mg Li Mg Li Li Mg Li Mg Li Li Li Li Li Li Li Li Li Li, ×4, 9.48, +5.7
Li Li Li Li Mg Li Li Li Li Li Li Li Li Li Mg Mg Li Mg Li Li, ×4, 9.62, +15.7
Li Li Li Li Li Li Mg Li Li Mg Li Li Mg Li Mg Li Li Li Li Li, ×4, 9.64, +15.5
Li Li Li Li Li Mg Li Mg Li Mg Li Li Li Li Mg Li Li Li Li Li, ×4, 9.60, +13.5
Li Li Li Li Li Li Li Mg Li Mg Li Li Li Li Mg Li Mg Li Li Li, ×4, 9.64, +15.4
Li Mg Li Li Mg Li Li Mg Li Li Li Li Li Li Mg Li Li Li Li Li, ×4, 9.64, +16.5
Li Li Li Li Mg Li Li Li Li Mg Li Li Mg Li Mg Li Li Li Li Li, ×4, 9.49, +3.5
Li Li Li Li Li Li Li Mg Li Mg Li Li Li Li Li Li Li Mg Li Mg, P-1, ×2, 9.51, 0.0
Li Li Li Li Mg Li Li Mg Li Li Li Li Mg Li Mg Li Li Li Li Li, ×4, 9.47, +4.3
Li Li Mg Li Li Li Mg Li Li Li Li Li Mg Li Mg Li Li Li Li Li, ×4, 9.61, +15.5
Li Li Li Li Li Li Li Li Li Mg Li Li Mg Li Mg Li Mg Li Li Li, ×4, 9.68, +18.4
Li Li Li Li Mg Li Li Mg Li Mg Li Li Mg Li Li Li Li Li Li Li, P-1, ×2, 9.45, +7.6
Li Li Mg Li Li Li Mg Li Li Mg Li Li Mg Li Li Li Li Li Li Li, ×4, 9.61, +15.4
Li Li Mg Li Li Li Mg Li Li Mg Li Li Li Li Mg Li Li Li Li Li, ×4, 9.64, +18.3
Li Li Li Li Mg Li Li Mg Li Mg Li Li Li Li Mg Li Li Li Li Li, ×4, 9.48, +3.4
Li Li Li Li Mg Li Li Mg Li Li Li Li Li Li Mg Li Mg Li Li Li, ×4, 9.62, +13.8
Li Li Li Li Mg Mg Li Mg Li Li Li Li Li Li Mg Li Li Li Li Li, ×4, 9.62, +15.9
Li Li Li Li Mg Li Li Mg Li Mg Li Li Li Li Li Li Mg Li Li Li, ×4, 9.58, +17.8
Li Li Mg Li Mg Li Mg Li Li Li Li Li Li Li Mg Li Li Li Li Li, ×4, 9.65, +16.1
Li Li Mg Li Mg Li Mg Li Li Li Li Li Mg Li Li Li Li Li Li Li, ×4, 9.62, +15.6
Li Li Li Li Mg Li Li Li Li Li Li Li Mg Li Mg Li Mg Li Li Li, ×4, 9.64, +16.5
Li Li Li Li Mg Li Li Li Li Mg Li Li Li Li Mg Li Mg Li Li Li, ×4, 9.62, +16.3
Li Li Li Li Mg Mg Li Li Li Mg Li Li Li Li Mg Li Li Li Li Li, ×4, 9.54, +14.5
Li Li Li Li Li Li Li Mg Li Mg Li Li Mg Li Mg Li Li Li Li Li, ×4, 9.48, +5.7
Li Li Mg Li Mg Li Li Mg Li Li Li Li Li Li Li Li Mg Li Li Li, ×4, 9.60, +13.3
Li Li Li Li Mg Li Li Li Li Mg Li Li Li Li Li Mg Li Li Li Mg, ×4, 9.53, +13.4
Li Li Li Li Mg Li Mg Mg Li Li Li Li Li Li Mg Li Li Li Li Li, ×4, 9.65, +14.9
Li Li Li Li Li Li Mg Li Li Li Li Li Li Li Mg Li Li Mg Li Mg, ×4, 9.57, +17.6
Li Li Li Li Li Li Li Mg Li Mg Li Li Li Li Li Mg Li Mg Li Li, ×4, 9.65, +14.9
Li Li Li Li Li Li Mg Li Li Mg Li Li Li Li Li Li Li Mg Li Mg, ×4, 9.62, +13.8
Li Li Li Li Li Li Li Mg Li Li Li Li Li Li Mg Mg Li Mg Li Li, ×4, 9.65, +16.1
Li Li Li Li Mg Li Mg Li Li Li Li Li Mg Li Mg Li Li Li Li Li, ×4, 9.62, +14.0
Li Li Mg Li Li Li Li Mg Li Li Li Li Mg Li Mg Li Li Li Li Li, ×4, 9.48, +3.3
Li Li Li Li Li Li Mg Mg Li Li Li Li Li Li Li Li Li Mg Li Mg, ×4, 9.62, +13.9
Li Li Mg Li Mg Li Li Li Li Li Li Li Li Li Mg Li Mg Li Li Li, ×4, 9.62, +13.9
Li Li Li Li Mg Li Mg Li Li Mg Li Li Mg Li Li Li Li Li Li Li, ×4, 9.58, +17.9
Li Li Mg Li Li Li Li Mg Li Mg Li Li Mg Li Li Li Li Li Li Li, ×4, 9.48, +3.1
Li Li Mg Li Mg Li Li Li Li Mg Li Li Li Li Li Li Mg Li Li Li, ×4, 9.58, +17.9
Li Li Mg Li Li Li Li Mg Li Mg Li Li Li Li Mg Li Li Li Li Li, C2, ×2, 9.52, +2.4
Li Li Li Li Mg Li Li Mg Li Li Li Li Li Li Li Mg Li Li Li Mg, ×4, 9.60, +13.2
Li Li Li Li Mg Li Mg Li Li Mg Li Li Li Li Mg Li Li Li Li Li, ×4, 9.61, +16.2

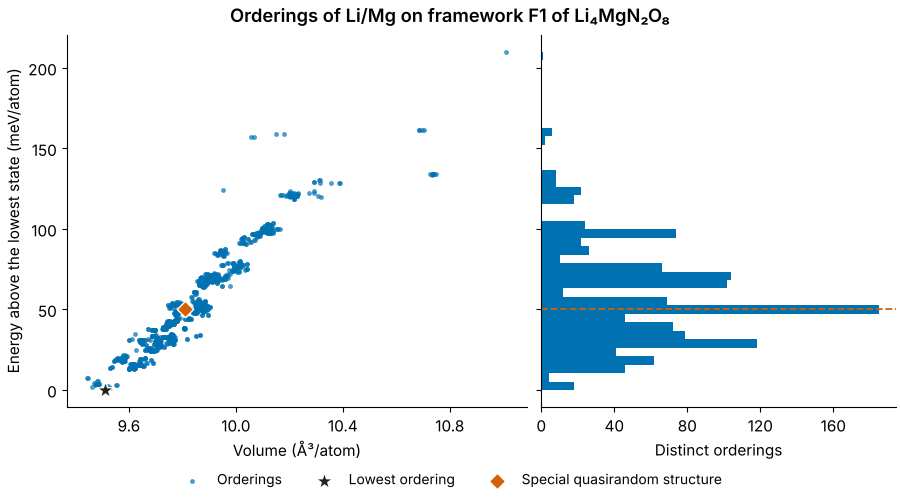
The 1,245 distinct orderings of Li/Mg in the 60-atom cell of framework F1 lie from 0.0 to +210.1 meV/atom once relaxed. The special quasirandom structure lies at +50.3. The mean over all arrangements is +55.9.
